# Vibrations at the zone centre, in DFT: Sr2HSN, polymorph S4

The nominal charges in Sr2HSN are Sr +2, H +1, S -2 and N -3.

## The relaxed cell

Frequencies are curvatures of the energy at its minimum, and a low one moves a lot with a small error in the structure. So the cell and the atoms were relaxed again with the settings that give the forces: r²SCAN+rVV10 in our DFT code, with projector-augmented waves up to 500 eV and a mesh of 6×4×3 k-points through Γ. All the runs here are without spin polarisation or spin–orbit coupling. Our DFT code's steps follow, between which the energy can also shift slightly as the basis follows the cell. The aim was forces under 0.004 eV/Å and stresses under 0.01 GPa.

| Step | Energy above the lowest (meV/atom) | Largest force component (eV/Å) | Pressure (GPa) |
| --- | --- | --- | --- |
| 1 | 0.239 | 0.0300 | -0.239 |
| 2 | 0.201 | 0.0602 | 0.323 |
| 3 | 0.019 | 0.0267 | 0.046 |
| 4 | 0.009 | 0.0124 | -0.012 |
| 5 | 0.000 | 0.0036 | -0.001 |
| 6 | 0.014 | 0.0036 | -0.002 |

The volume went from 19.280 to 19.206 Å³ per atom. The total energy at rest is -1684.0877 eV per atom, which compares only with runs of the same build and settings. The space group is Pmn2_1 and the point group mm2. The gap on this mesh is 2.85 eV. The primitive cell that it returned, averaged over that symmetry, has these vectors, as rows in Å. They fix the Cartesian axes x, y and z of every tensor below:

```
-4.0065   0.0000   0.0000
 0.0000   0.0000  -5.9877
 0.0000  -8.0061   0.0000
```

The conventional cell, to whose axes a, b and c the modes' labels refer, is:

```
-4.0065   0.0000   0.0000
 0.0000   8.0061   0.0000
 0.0000   0.0000  -5.9877
```

| Atom | Fractional coordinates in the primitive cell |
| --- | --- |
| H1 | 0.00000 0.14976 0.81610 |
| H2 | 0.50000 0.64976 0.18390 |
| N1 | 0.00000 0.99227 0.86924 |
| N2 | 0.50000 0.49227 0.13076 |
| S1 | 0.50000 0.48547 0.64495 |
| S2 | 0.00000 0.98547 0.35505 |
| Sr1 | 0.00000 0.48853 0.36703 |
| Sr2 | 0.50000 0.98853 0.63297 |
| Sr3 | 0.00000 0.58691 0.91130 |
| Sr4 | 0.50000 0.08691 0.08870 |

## Displaced cells and force constants

Each atom that symmetry doesn't relate to an earlier one was moved by 0.015 Å, in as many directions as its site's symmetry needs, and in both senses unless symmetry turns one into the other. That takes 20 cells, where there would be 60 without symmetry. Our DFT code returned these energies in eV (at zero smearing) and forces along x, y and z in eV/Å, with the shifts in Å:

```
at rest; energy -16840.877203
H1 0.00000 0.00093 0.00009
H2 0.00000 -0.00093 0.00009
N1 0.00000 -0.00219 0.00089
N2 0.00000 0.00219 0.00089
S1 0.00000 0.00359 -0.00070
S2 0.00000 -0.00359 -0.00070
Sr1 0.00000 -0.00166 -0.00110
Sr2 0.00000 0.00166 -0.00110
Sr3 0.00000 -0.00306 0.00082
Sr4 0.00000 0.00306 0.00082

H1 moved by -0.00834 0.00000 -0.01247; energy -16840.874767
H1 0.01256 -0.15733 0.37889
H2 0.00037 -0.00103 0.00014
N1 -0.00889 0.15649 -0.36087
N2 -0.00001 0.00362 0.00030
S1 0.00129 0.00380 -0.00451
S2 0.00030 -0.00154 -0.00078
Sr1 0.00006 -0.00240 -0.00095
Sr2 -0.00522 -0.00086 -0.00570
Sr3 0.00114 -0.00422 -0.00606
Sr4 -0.00159 0.00347 -0.00049

H1 moved by 0.00834 0.00000 0.01247; energy -16840.874687
H1 -0.00629 0.17465 -0.40287
H2 -0.00038 -0.00084 0.00005
N1 0.00239 -0.17629 0.38702
N2 0.00001 0.00072 0.00142
S1 -0.00130 0.00343 0.00304
S2 -0.00032 -0.00569 -0.00061
Sr1 -0.00006 -0.00090 -0.00124
Sr2 0.00539 0.00423 0.00341
Sr3 -0.00114 -0.00204 0.00776
Sr4 0.00170 0.00273 0.00202

H1 moved by 0.00000 -0.01500 0.00000; energy -16840.876379
H1 0.00000 0.10816 -0.20201
H2 0.00000 0.00015 0.00022
N1 0.00000 -0.10225 0.21356
N2 0.00000 0.00331 0.00370
S1 0.00000 0.00081 -0.00058
S2 0.00000 -0.00275 -0.00110
Sr1 0.00000 -0.00249 -0.00097
Sr2 0.00000 0.00040 -0.00577
Sr3 0.00000 -0.00215 -0.01422
Sr4 0.00000 -0.00319 0.00717

H1 moved by 0.00000 0.01500 0.00000; energy -16840.876385
H1 0.00000 -0.11067 0.19685
H2 0.00000 -0.00201 0.00000
N1 0.00000 0.10194 -0.20665
N2 0.00000 0.00108 -0.00188
S1 0.00000 0.00645 -0.00095
S2 0.00000 -0.00428 -0.00031
Sr1 0.00000 -0.00090 -0.00123
Sr2 0.00000 0.00292 0.00359
Sr3 0.00000 -0.00381 0.01610
Sr4 0.00000 0.00927 -0.00552

N1 moved by -0.00834 0.00000 -0.01247; energy -16840.874290
H1 -0.00224 0.18362 -0.38613
H2 -0.00002 -0.00327 -0.00047
N1 0.02583 -0.18732 0.45203
N2 -0.00026 0.00692 -0.00920
S1 -0.00270 0.00230 -0.00931
S2 -0.00340 -0.00620 0.00194
Sr1 0.00010 -0.00105 -0.00025
Sr2 -0.00395 0.00084 -0.01022
Sr3 -0.00469 -0.00060 -0.02979
Sr4 -0.00866 0.00475 -0.00860

N1 moved by 0.00834 0.00000 0.01247; energy -16840.874385
H1 0.00904 -0.16611 0.36177
H2 0.00000 0.00135 0.00064
N1 -0.03221 0.16765 -0.42848
N2 0.00026 -0.00261 0.01092
S1 0.00268 0.00499 0.00781
S2 0.00335 -0.00101 -0.00337
Sr1 -0.00011 -0.00225 -0.00195
Sr2 0.00401 0.00283 0.00791
Sr3 0.00445 -0.00598 0.03475
Sr4 0.00853 0.00113 0.01000

N1 moved by 0.00000 -0.01500 0.00000; energy -16840.875980
H1 0.00000 -0.10312 0.19741
H2 0.00000 0.00019 -0.00164
N1 0.00000 0.16572 -0.20965
N2 0.00000 -0.00234 -0.00488
S1 0.00000 0.00391 -0.00090
S2 0.00000 -0.03340 0.00157
Sr1 0.00000 0.00868 -0.00029
Sr2 0.00000 -0.00559 -0.00123
Sr3 0.00000 -0.02259 0.02322
Sr4 0.00000 -0.01147 -0.00362

N1 moved by 0.00000 0.01500 0.00000; energy -16840.875933
H1 0.00000 0.10107 -0.20242
H2 0.00000 -0.00204 0.00182
N1 0.00000 -0.16643 0.21684
N2 0.00000 0.00677 0.00662
S1 0.00000 0.00319 -0.00061
S2 0.00000 0.02633 -0.00294
Sr1 0.00000 -0.01201 -0.00187
Sr2 0.00000 0.01003 -0.00111
Sr3 0.00000 0.01654 -0.02118
Sr4 0.00000 0.01657 0.00485

S1 moved by -0.00834 0.00000 -0.01247; energy -16840.876710
H1 0.00128 0.00110 -0.00366
H2 0.00031 -0.00059 0.00001
N1 -0.00267 -0.00238 -0.00766
N2 -0.00339 0.00030 0.00352
S1 0.03144 0.01139 0.05869
S2 -0.00137 -0.00384 -0.00798
Sr1 -0.01149 -0.00072 -0.00573
Sr2 -0.00163 0.00142 -0.03294
Sr3 -0.01228 -0.00733 -0.00577
Sr4 -0.00020 0.00065 0.00150

S1 moved by 0.00834 0.00000 0.01247; energy -16840.876693
H1 -0.00131 0.00078 0.00389
H2 -0.00031 -0.00125 0.00017
N1 0.00271 -0.00214 0.00947
N2 0.00336 0.00405 -0.00178
S1 -0.03109 -0.00419 -0.06025
S2 0.00137 -0.00326 0.00658
Sr1 0.01148 -0.00227 0.00354
Sr2 0.00160 0.00197 0.03091
Sr3 0.01198 0.00082 0.00730
Sr4 0.00020 0.00548 0.00018

S1 moved by 0.00000 -0.01500 0.00000; energy -16840.876502
H1 0.00000 -0.00190 0.00031
H2 0.00000 -0.00017 -0.00240
N1 0.00000 -0.00177 -0.00073
N2 0.00000 -0.02768 0.00402
S1 0.00000 0.08978 0.00891
S2 0.00000 -0.00890 -0.00034
Sr1 0.00000 -0.02446 -0.00076
Sr2 0.00000 -0.01368 -0.00110
Sr3 0.00000 -0.02827 -0.00789
Sr4 0.00000 0.01706 -0.00003

S1 moved by 0.00000 0.01500 0.00000; energy -16840.876609
H1 0.00000 0.00373 -0.00012
H2 0.00000 -0.00171 0.00259
N1 0.00000 -0.00248 0.00248
N2 0.00000 0.03205 -0.00222
S1 0.00000 -0.08271 -0.00983
S2 0.00000 0.00166 -0.00105
Sr1 0.00000 0.02255 -0.00145
Sr2 0.00000 0.01698 -0.00113
Sr3 0.00000 0.02089 0.00907
Sr4 0.00000 -0.01095 0.00163

Sr1 moved by -0.00834 0.00000 -0.01247; energy -16840.876677
H1 0.00006 0.00103 0.00024
H2 -0.00542 0.00301 -0.00445
N1 0.00010 -0.00153 0.00171
N2 -0.00394 0.00239 -0.00820
S1 -0.01149 0.00375 -0.00534
S2 -0.00161 -0.00357 -0.03270
Sr1 0.02746 -0.00022 0.06711
Sr2 -0.00276 0.00165 -0.01312
Sr3 0.00092 -0.00071 0.00210
Sr4 -0.00332 -0.00580 -0.00738

Sr1 moved by 0.00834 0.00000 0.01247; energy -16840.876650
H1 -0.00006 0.00083 -0.00009
H2 0.00519 -0.00476 0.00470
N1 -0.00011 -0.00285 0.00004
N2 0.00402 0.00228 0.00989
S1 0.01149 0.00318 0.00393
S2 0.00162 -0.00354 0.03115
Sr1 -0.02743 -0.00323 -0.06913
Sr2 0.00276 0.00144 0.01092
Sr3 -0.00091 -0.00547 -0.00037
Sr4 0.00343 0.01212 0.00895

Sr1 moved by 0.00000 -0.01500 0.00000; energy -16840.876491
H1 0.00000 0.00014 -0.00082
H2 0.00000 -0.00221 0.00320
N1 0.00000 0.00815 0.00162
N2 0.00000 -0.00505 0.00205
S1 0.00000 -0.02066 0.00024
S2 0.00000 -0.01895 -0.00034
Sr1 0.00000 0.09658 0.00071
Sr2 0.00000 -0.00252 -0.00123
Sr3 0.00000 -0.04582 0.00540
Sr4 0.00000 -0.00966 -0.01084

Sr1 moved by 0.00000 0.01500 0.00000; energy -16840.876442
H1 0.00000 0.00174 0.00098
H2 0.00000 0.00031 -0.00292
N1 0.00000 -0.01254 0.00019
N2 0.00000 0.01057 -0.00036
S1 0.00000 0.02634 -0.00161
S2 0.00000 0.01170 -0.00100
Sr1 0.00000 -0.09966 -0.00292
Sr2 0.00000 0.00597 -0.00098
Sr3 0.00000 0.03989 -0.00390
Sr4 0.00000 0.01568 0.01252

Sr3 moved by -0.00834 0.00000 -0.01247; energy -16840.876489
H1 0.00116 -0.01163 -0.00684
H2 -0.00165 -0.00622 -0.00113
N1 -0.00449 0.01656 -0.03302
N2 -0.00850 0.00547 -0.00837
S1 -0.01200 -0.00327 -0.00725
S2 -0.00021 -0.00289 -0.00005
Sr1 0.00091 0.00226 0.00012
Sr2 -0.00342 0.01147 -0.00928
Sr3 0.03425 -0.01354 0.09129
Sr4 -0.00604 0.00180 -0.02547

Sr3 moved by 0.00834 0.00000 0.01247; energy -16840.876522
H1 -0.00113 0.01355 0.00700
H2 0.00164 0.00431 0.00135
N1 0.00465 -0.02034 0.03150
N2 0.00869 -0.00155 0.01025
S1 0.01226 0.01083 0.00581
S2 0.00020 -0.00428 -0.00138
Sr1 -0.00091 -0.00548 -0.00237
Sr2 0.00334 -0.00794 0.00706
Sr3 -0.03481 0.00688 -0.08625
Sr4 0.00608 0.00402 0.02701

Sr3 moved by 0.00000 -0.01500 0.00000; energy -16840.876486
H1 0.00000 0.00174 -0.00129
H2 0.00000 -0.00717 -0.00037
N1 0.00000 -0.02176 0.00419
N2 0.00000 -0.01232 -0.00108
S1 0.00000 -0.02031 -0.00539
S2 0.00000 0.01042 0.00226
Sr1 0.00000 -0.04462 0.00182
Sr2 0.00000 -0.01107 0.00962
Sr3 0.00000 0.09854 -0.01190
Sr4 0.00000 0.00655 0.00214

Sr3 moved by 0.00000 0.01500 0.00000; energy -16840.876393
H1 0.00000 0.00007 0.00136
H2 0.00000 0.00529 0.00050
N1 0.00000 0.01737 -0.00231
N2 0.00000 0.01572 0.00330
S1 0.00000 0.02885 0.00442
S2 0.00000 -0.01759 -0.00355
Sr1 0.00000 0.04109 -0.00391
Sr2 0.00000 0.01427 -0.01196
Sr3 0.00000 -0.10491 0.01265
Sr4 0.00000 -0.00016 -0.00051
```

The force constants are Φ(iα, jβ) = −ΔF(jβ)/Δu(iα), with the forces at rest taken off. In the first cell the force on H1 changes by -0.32181 eV/Å along its shift, so its spring that way is 0.32181/0.015 = 21.454 eV/Å² from this one sense. The two senses are averaged, and symmetry supplies the other atoms.

An exact Φ is symmetric, and each row sums to zero over the atoms, since moving the whole crystal costs nothing. The raw one is asymmetric by 0.0026 eV/Å² in root mean square and 0.02 at most, and its sums miss zero by up to 0.00095. Both faults were taken out. That repair, weighted by the masses and applied to a mode's eigenvector, measures the mode's noise, which is taken as no less than the root-mean-square asymmetry divided by the mode's mean mass, weighted by the squared displacements. For the lowest mode its size is 0.000129 eV/Å²/amu, which is worth 521.47 × √0.000129 = 5.9 cm⁻¹. A mode whose frequency is under its own noise can't be told from zero.

Each site's own block of Φ gives the springs that hold it when all other atoms stand still, and the frequencies at which it would rattle alone:

| Site | Atoms | Principal springs (eV/Å²) | Lone frequencies (cm⁻¹) |
| --- | --- | --- | --- |
| H1 | 2 | 1.13 1.39 37.26 | 552 612 3171 |
| N1 | 2 | 3.48 4.50 41.88 | 260 296 902 |
| S1 | 2 | 3.75 4.47 6.05 | 178 195 227 |
| Sr1 | 2 | 3.29 5.45 6.55 | 101 130 143 |
| Sr3 | 2 | 4.14 6.12 7.79 | 113 138 155 |

## The modes

Dividing Φ by the square roots of the two masses gives the dynamical matrix, whose eigenvalues are the squared frequencies. Three are the crystal's rigid translations, which leaves 27 optical modes. The matrix was first split by the point group's representations, so that each mode has a label however close two frequencies lie. By symmetry the optical modes are 5A2, allowed in Raman spectra alone; 9A1 + 4B1 + 9B2, allowed in both Raman and infrared spectra.

For the highest mode the eigenvalue is 39.5286 eV/Å²/amu, and 521.47 × √39.5286 = 3278.6 cm⁻¹. These are transverse frequencies, without the field of a long polar wave. The number of atoms that take part is the inverse of the sum of the squares of their shares of the kinetic energy.

| Mode | cm⁻¹ | THz | Symmetry | Allowed in | Atoms taking part | Kinetic energy and motion |
| --- | --- | --- | --- | --- | --- | --- |
| 1 | 70.9 | 2.12 | A1 | Raman and infrared | 5.0 | Sr 84% |
| 2 | 82.5 | 2.47 | A2 | Raman | 3.2 | Sr 87% |
| 3 | 99.9 | 3.00 | B1 | Raman and infrared | 4.0 | Sr 99% |
| 4 | 105.7 | 3.17 | B2 | Raman and infrared | 4.3 | Sr 84% |
| 5 | 110.8 | 3.32 | A2 | Raman | 3.0 | Sr 95% |
| 6 | 121.5 | 3.64 | A1 | Raman and infrared | 4.8 | Sr 91% |
| 7 | 152.2 | 4.56 | B2 | Raman and infrared | 3.6 | Sr 99% |
| 8 | 159.6 | 4.79 | A1 | Raman and infrared | 4.1 | Sr 97% |
| 9 | 171.9 | 5.15 | B2 | Raman and infrared | 4.6 | Sr 92% |
| 10 | 185.2 | 5.55 | B1 | Raman and infrared | 2.8 | S 83%, Sr 16% |
| 11 | 192.8 | 5.78 | A2 | Raman | 2.7 | S 86% |
| 12 | 196.8 | 5.90 | B2 | Raman and infrared | 4.0 | S 68%, Sr 21% |
| 13 | 197.6 | 5.92 | A1 | Raman and infrared | 3.7 | S 70%, Sr 22% |
| 14 | 219.5 | 6.58 | A1 | Raman and infrared | 3.8 | S 70%, Sr 15% |
| 15 | 223.8 | 6.71 | B2 | Raman and infrared | 3.1 | S 79%, Sr 17% |
| 16 | 244.7 | 7.33 | A2 | Raman | 2.3 | N 93%; shifts NH groups |
| 17 | 249.4 | 7.48 | B1 | Raman and infrared | 2.5 | N 89%; shifts NH groups |
| 18 | 290.9 | 8.72 | A1 | Raman and infrared | 3.4 | N 75%; shifts NH groups |
| 19 | 317.6 | 9.52 | A1 | Raman and infrared | 3.5 | N 73%; shifts NH groups |
| 20 | 317.7 | 9.52 | B2 | Raman and infrared | 3.6 | N 72%, S 20%; shifts NH groups |
| 21 | 355.9 | 10.67 | B2 | Raman and infrared | 2.5 | N 89%; shifts NH groups |
| 22 | 551.4 | 16.53 | A2 | Raman | 2.2 | H 95%; turns NH groups |
| 23 | 572.3 | 17.16 | B1 | Raman and infrared | 2.2 | H 96%; turns NH groups |
| 24 | 626.6 | 18.79 | A1 | Raman and infrared | 2.5 | H 89%; turns NH groups |
| 25 | 637.6 | 19.11 | B2 | Raman and infrared | 2.2 | H 95%; turns NH groups |
| 26 | 3278.2 | 98.28 | A1 | Raman and infrared | 2.3 | H 93%; stretches N–H |
| 27 | 3278.6 | 98.29 | B2 | Raman and infrared | 2.3 | H 93%; stretches N–H |

The eigenvectors of the lowest and highest modes follow, weighted by mass and of unit length, with one partner of any degenerate set:

| Atom | 71 cm⁻¹ (A1) | 82 cm⁻¹ (A2) | 100 cm⁻¹ (B1) | 3278 cm⁻¹ (A1) | 3279 cm⁻¹ (B2) |
| --- | --- | --- | --- | --- | --- |
| H1 | 0.000 0.034 -0.012 | 0.071 0.000 0.000 | 0.019 0.000 0.000 | 0.000 0.278 -0.624 | 0.000 0.279 -0.624 |
| H2 | 0.000 -0.034 -0.012 | -0.071 0.000 0.000 | 0.019 0.000 0.000 | 0.000 -0.278 -0.624 | 0.000 0.279 0.624 |
| N1 | 0.000 0.105 -0.055 | 0.112 0.000 0.000 | -0.057 0.000 0.000 | 0.000 -0.074 0.165 | 0.000 -0.075 0.164 |
| N2 | 0.000 -0.105 -0.055 | -0.112 0.000 0.000 | -0.057 0.000 0.000 | 0.000 0.074 0.165 | 0.000 -0.075 -0.164 |
| S1 | 0.000 -0.219 0.119 | -0.222 0.000 0.000 | -0.012 0.000 0.000 | 0.000 0.000 0.001 | 0.000 -0.001 0.001 |
| S2 | 0.000 0.219 0.119 | 0.222 0.000 0.000 | -0.012 0.000 0.000 | 0.000 0.000 0.001 | 0.000 -0.001 -0.001 |
| Sr1 | 0.000 -0.290 0.267 | -0.624 0.000 0.000 | 0.512 0.000 0.000 | 0.000 0.000 0.000 | 0.000 0.000 0.000 |
| Sr2 | 0.000 0.290 0.267 | 0.624 0.000 0.000 | 0.512 0.000 0.000 | 0.000 0.000 0.000 | 0.000 0.000 0.000 |
| Sr3 | 0.000 -0.409 -0.316 | -0.210 0.000 0.000 | -0.484 0.000 0.000 | 0.000 0.001 0.000 | 0.000 0.000 -0.001 |
| Sr4 | 0.000 0.409 -0.316 | 0.210 0.000 0.000 | -0.484 0.000 0.000 | 0.000 -0.001 0.000 | 0.000 0.000 0.001 |

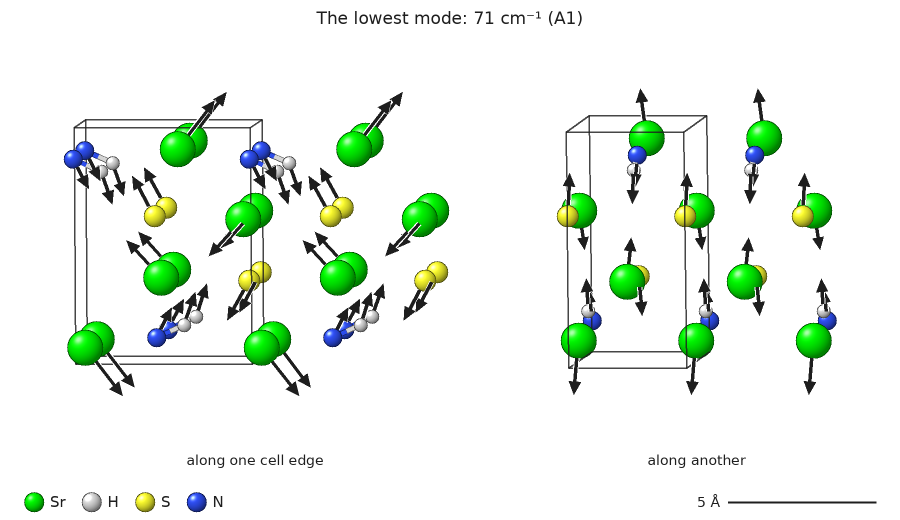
The lowest mode of polymorph S4 of Sr2HSN, at 71 cm⁻¹ (A1). Its kinetic energy and motion: Sr 84%. The arrows give the atoms' displacements, much enlarged and seen along two edges of the cell. Those under 15% of the largest are left out.

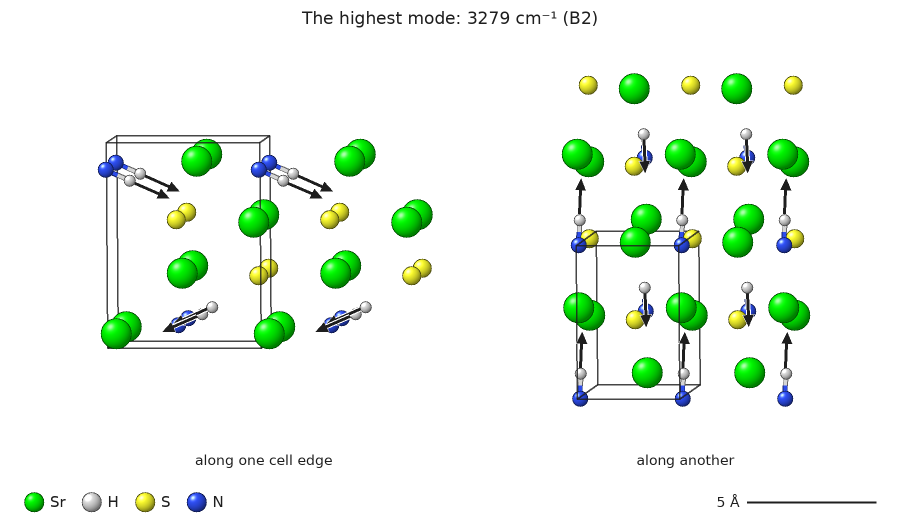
The highest mode of polymorph S4 of Sr2HSN, at 3279 cm⁻¹ (B2). Its kinetic energy and motion: H 93%; stretches N–H. The arrows give the atoms' displacements, much enlarged and seen along two edges of the cell. Those under 15% of the largest are left out.

## Convergence and error bars

To test the settings, a mode was frozen in, by 0.03 Å for the atom that moves most, in both senses. The table has its normal coordinate Q in Å √amu, and the returned forces projected on it, in eV/(Å √amu). The frequency is 521.47 times the root of (F₋ − F₊)/2Q.

| Mode | k-mesh | Cutoff (eV) | Q | F₊ | F₋ | cm⁻¹ |
| --- | --- | --- | --- | --- | --- | --- |
| 197 cm⁻¹ (B2) | 6×4×3 | 500 | 0.29231 | -0.041633 | 0.041633 | 196.80 |
| 197 cm⁻¹ (B2) | 9×6×5 | 500 | 0.29231 | -0.041692 | 0.041692 | 196.94 |
| 197 cm⁻¹ (B2) | 6×4×3 | 650 | 0.29231 | -0.041621 | 0.041622 | 196.77 |
| 3279 cm⁻¹ (B2) | 6×4×3 | 500 | 0.04406 | -1.752508 | 1.752509 | 3288.90 |
| 3279 cm⁻¹ (B2) | 9×6×5 | 500 | 0.04406 | -1.752504 | 1.752504 | 3288.90 |
| 3279 cm⁻¹ (B2) | 6×4×3 | 650 | 0.04406 | -1.751619 | 1.751618 | 3288.06 |

So the mode at 197 cm⁻¹ (B2) moves by 0.14 for the finer mesh, 0.03 for the higher cutoff, 0.03 for freezing the mode in place of single atoms and 0.36 for the noise in the force constants, which add in quadrature to ±0.4 cm⁻¹.

So the mode at 3279 cm⁻¹ (B2) moves by 0.00 for the finer mesh, 0.84 for the higher cutoff, 10.32 for freezing the mode in place of single atoms and 0.44 for the noise in the force constants, which add in quadrature to ±10.4 cm⁻¹.

A frozen mode moves its atoms further than the force constants' step does, so in a stiff bond the change from freezing it is largely that longer step's anharmonicity, and overstates the error.

The error bars are numerical, and rounded up. They leave out the functional's own error, which is usually the larger, and all effects of temperature.

## Against the learned potential

The search for structures calculated the same modes in its learned interatomic potential, which is neither PET-MAD nor PET-OMat, and returned the frequencies in the last column.

| Place | DFT (cm⁻¹) | Potential (cm⁻¹) |
| --- | --- | --- |
| 1 | 71 | 73 |
| 2 | 82 | 85 |
| 3 | 100 | 102 |
| 4 | 106 | 108 |
| 5 | 111 | 113 |
| 6 | 121 | 123 |
| 7 | 152 | 152 |
| 8 | 160 | 162 |
| 9 | 172 | 173 |
| 10 | 185 | 190 |
| 11 | 193 | 197 |
| 12 | 197 | 201 |
| 13 | 198 | 201 |
| 14 | 220 | 224 |
| 15 | 224 | 228 |
| 16 | 245 | 248 |
| 17 | 249 | 251 |
| 18 | 291 | 291 |
| 19 | 318 | 318 |
| 20 | 318 | 320 |
| 21 | 356 | 358 |
| 22 | 551 | 561 |
| 23 | 572 | 581 |
| 24 | 627 | 633 |
| 25 | 638 | 645 |
| 26 | 3278 | 3275 |
| 27 | 3279 | 3276 |

Paired in order of frequency, the learned potential's 27 optical modes differ from DFT's by 4 cm⁻¹ in root mean square, and by 10 at most. Above 100 cm⁻¹ the potential is 1.3% higher at the median. Its lowest is 73 cm⁻¹ and its highest 3276. Each method is on its own relaxed cell.

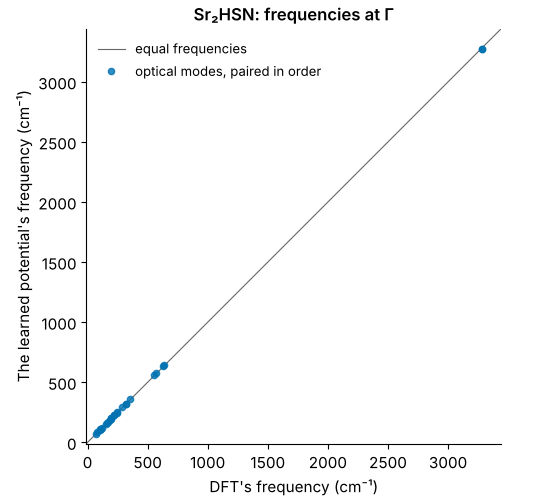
The optical frequencies at Γ of polymorph S4 of Sr2HSN, in the learned potential against DFT, paired in order of frequency and not by symmetry. An imaginary frequency is drawn as negative.

```
Our DFT code, r²SCAN+rVV10, a relaxation of the cell and the atoms: 10 atoms (Pmn2_1 at rest), 6×4×3 k-points, 500 eV, 56 s on 16 CPU threads (Intel(R) Xeon(R) Processor @ 2.30GHz)
Our DFT code, r²SCAN+rVV10, the forces and stress at rest: 10 atoms (Pmn2_1 at rest), 6×4×3 k-points, 500 eV, 11 s on 16 CPU threads (Intel(R) Xeon(R) Processor @ 2.30GHz)
Our DFT code, r²SCAN+rVV10, the forces of a displaced cell: 10 atoms (Pmn2_1 at rest), 6×4×3 k-points, 500 eV, 12 s (median of 13 runs) on 16 CPU threads (Intel(R) Xeon(R) Processor @ 2.30GHz)
Our DFT code, r²SCAN+rVV10, the forces of a displaced cell: 10 atoms (Pmn2_1 at rest), 6×4×3 k-points, 500 eV, 11 s (median of 4 runs) on 16 CPU threads (Intel(R) Xeon(R) Processor)
Our DFT code, r²SCAN+rVV10, the forces of a displaced cell: 10 atoms (Pmn2_1 at rest), 6×4×3 k-points, 500 eV, 29 s (median of 3 runs) on 16 CPU threads (Intel(R) Xeon(R) Processor @ 2.50GHz)
Our DFT code, r²SCAN+rVV10, the forces of a frozen mode: 10 atoms (Pmn2_1 at rest), 6×4×3 k-points, 500 eV, 11 s (median of 4 runs) on 16 CPU threads (Intel(R) Xeon(R) Processor @ 2.30GHz)
Our DFT code, r²SCAN+rVV10, the forces of a frozen mode: 10 atoms (Pmn2_1 at rest), 9×6×5 k-points, 500 eV, 14 s (median of 4 runs) on 16 CPU threads (Intel(R) Xeon(R) Processor @ 2.30GHz)
Our DFT code, r²SCAN+rVV10, the forces of a frozen mode: 10 atoms (Pmn2_1 at rest), 6×4×3 k-points, 650 eV, 14 s (median of 4 runs) on 16 CPU threads (Intel(R) Xeon(R) Processor @ 2.30GHz)
```

## Limits

Only Γ was calculated, so these modes say nothing of distortions that enlarge the cell. They are harmonic, at 0 K.
